# The orderings of TaBi6SbF40 on framework F4

The nominal charges in TaBi6SbF40 are Ta +5, Bi +5, Sb +5 and F -1. This lists ways in which its elements can be arranged on one framework, each relaxed, atoms and cell together. These energies come from a learned interatomic potential, not from DFT, and are for static structures at zero pressure.

Framework F4 was taken from state S2599. In its cell of 48 atoms, Sb, Ta and Bi share sites, which gives 56 arrangements. With the shared sites taken as alike it has space group P1, and 1 symmetry operations map the cell on itself. Symmetry leaves 56 distinct ones, and all were relaxed. In 21 the atoms left the framework as they relaxed.

The mean cell, in Å and degrees: a 7.663, b 7.718, c 13.280, α 95.9, β 93.3, γ 109.8
Its other atoms, in fractional coordinates:
F 0.528 0.214 0.135
F 0.858 0.888 0.117
F 0.689 0.364 0.492
F 0.346 0.871 0.545
F 0.664 0.671 0.966
F 0.757 0.922 0.468
F 0.436 0.307 0.016
F 0.282 0.664 0.704
F 0.744 0.913 0.836
F 0.108 0.591 0.416
F 0.057 0.378 0.581
F 0.044 0.016 0.954
F 0.391 0.417 0.825
F 0.299 0.891 0.301
F 0.003 0.754 0.792
F 0.280 0.356 0.441
F 0.987 0.643 0.976
F 0.237 0.030 0.137
F 0.502 0.634 0.574
F 0.730 0.179 0.308
F 0.041 0.058 0.692
F 0.454 0.655 0.338
F 0.695 0.495 0.723
F 0.518 0.879 0.172
F 0.682 0.324 0.890
F 0.075 0.602 0.187
F 0.246 0.378 0.212
F 0.299 0.593 0.054
F 0.362 0.043 0.808
F 0.377 0.239 0.629
F 0.032 0.076 0.299
F 0.027 0.400 0.827
F 0.865 0.214 0.043
F 0.102 0.992 0.461
F 0.551 0.955 0.980
F 0.002 0.700 0.589
F 0.690 0.493 0.426
F 0.852 0.335 0.274
F 0.587 0.581 0.171
F 0.667 0.127 0.699
The shared sites:
1 0.344 0.657 0.204
2 0.226 0.605 0.548
3 0.799 0.952 0.989
4 0.730 0.465 0.057
5 0.841 0.820 0.679
6 0.295 0.174 0.314
7 0.194 0.650 0.874
8 0.516 0.261 0.756

Each line gives the elements on the shared sites in that order, the space group before relaxing if it isn't P1, the number of arrangements that symmetry makes the same as this one, the relaxed volume in Å³/atom, and the energy in meV per atom above the lowest state of TaBi6SbF40 that the search found. 

Bi Bi Bi Sb Bi Bi Ta Bi, ×1, 16.17, +195.5, left the framework
Sb Bi Bi Bi Ta Bi Bi Bi, ×1, 15.82, +134.0, left the framework
Bi Bi Sb Bi Ta Bi Bi Bi, ×1, 16.11, +138.3, left the framework
Bi Bi Bi Ta Bi Sb Bi Bi, ×1, 15.37, +164.2, left the framework
Sb Bi Bi Bi Bi Ta Bi Bi, ×1, 15.96, +115.2, left the framework
Bi Bi Sb Bi Bi Ta Bi Bi, ×1, 15.79, +115.3, left the framework
Bi Ta Bi Sb Bi Bi Bi Bi, ×1, 14.87, +279.6
Bi Bi Bi Ta Bi Bi Sb Bi, ×1, 15.62, +172.5
Sb Ta Bi Bi Bi Bi Bi Bi, ×1, 14.53, +207.5
Bi Ta Sb Bi Bi Bi Bi Bi, ×1, 14.66, +198.6
Bi Bi Bi Sb Bi Ta Bi Bi, ×1, 16.67, +198.0
Bi Bi Sb Bi Bi Bi Ta Bi, ×1, 16.53, +95.4, left the framework
Ta Bi Bi Bi Bi Bi Bi Sb, ×1, 14.89, +155.8
Sb Bi Bi Bi Bi Bi Ta Bi, ×1, 15.91, +125.3, left the framework
Bi Bi Bi Sb Ta Bi Bi Bi, ×1, 15.61, +196.6, left the framework
Bi Bi Ta Bi Bi Bi Bi Sb, ×1, 14.67, +196.1
Bi Sb Ta Bi Bi Bi Bi Bi, ×1, 15.18, +149.8
Bi Bi Bi Bi Ta Sb Bi Bi, ×1, 16.29, +168.5
Ta Sb Bi Bi Bi Bi Bi Bi, ×1, 15.01, +155.3
Sb Bi Bi Ta Bi Bi Bi Bi, ×1, 16.20, +103.3, left the framework
Bi Ta Bi Bi Bi Bi Sb Bi, ×1, 14.76, +229.6
Bi Sb Bi Bi Bi Bi Bi Ta, ×1, 15.29, +154.7
Bi Bi Sb Ta Bi Bi Bi Bi, ×1, 15.07, +95.5
Bi Bi Bi Bi Sb Bi Bi Ta, ×1, 14.92, +268.3
Bi Ta Bi Bi Bi Sb Bi Bi, ×1, 16.30, +84.6
Bi Bi Bi Bi Bi Ta Sb Bi, ×1, 16.12, +186.3, left the framework
Ta Bi Bi Bi Sb Bi Bi Bi, ×1, 14.81, +265.1
Bi Bi Bi Bi Ta Bi Sb Bi, ×1, 16.15, +207.9
Bi Bi Ta Bi Sb Bi Bi Bi, ×1, 14.90, +267.0
Bi Bi Bi Bi Bi Sb Ta Bi, ×1, 16.53, +165.0, left the framework
Bi Bi Sb Bi Bi Bi Bi Ta, ×1, 15.47, +158.3
Bi Sb Bi Ta Bi Bi Bi Bi, ×1, 15.78, +99.7, left the framework
Bi Ta Bi Bi Bi Bi Bi Sb, ×1, 14.74, +170.2
Sb Bi Bi Bi Bi Bi Bi Ta, ×1, 15.68, +163.0
Bi Bi Bi Bi Bi Bi Ta Sb, ×1, 15.74, +134.0, left the framework
Sb Bi Ta Bi Bi Bi Bi Bi, ×1, 14.70, +206.9
Ta Bi Sb Bi Bi Bi Bi Bi, ×1, 14.60, +196.2
Ta Bi Bi Sb Bi Bi Bi Bi, ×1, 14.88, +276.2
Bi Bi Ta Sb Bi Bi Bi Bi, ×1, 14.98, +269.4
Bi Bi Bi Bi Ta Bi Bi Sb, ×1, 15.58, +90.9, left the framework
Bi Bi Bi Sb Bi Bi Bi Ta, ×1, 14.85, +279.2
Bi Bi Bi Ta Sb Bi Bi Bi, ×1, 15.56, +162.3, left the framework
Bi Bi Bi Bi Bi Ta Bi Sb, ×1, 15.95, +116.5, left the framework
Bi Sb Bi Bi Bi Ta Bi Bi, ×1, 15.91, +117.6, left the framework
Bi Ta Bi Bi Sb Bi Bi Bi, ×1, 14.92, +268.1
Bi Bi Bi Bi Bi Sb Bi Ta, ×1, 16.57, +217.2
Bi Bi Ta Bi Bi Sb Bi Bi, ×1, 15.72, +213.7
Bi Sb Bi Bi Ta Bi Bi Bi, ×1, 15.62, +131.6
Bi Bi Bi Bi Sb Bi Ta Bi, ×1, 17.71, +185.1, left the framework
Ta Bi Bi Bi Bi Sb Bi Bi, ×1, 15.14, +220.9
Bi Bi Ta Bi Bi Bi Sb Bi, ×1, 15.03, +230.2
Ta Bi Bi Bi Bi Bi Sb Bi, ×1, 14.60, +265.3
Bi Sb Bi Bi Bi Bi Ta Bi, ×1, 16.12, +119.9, left the framework
Bi Bi Bi Bi Bi Bi Sb Ta, ×1, 14.98, +230.9
Bi Bi Bi Ta Bi Bi Bi Sb, ×1, 15.18, +95.9
Bi Bi Bi Bi Sb Ta Bi Bi, ×1, 16.08, +190.0, left the framework

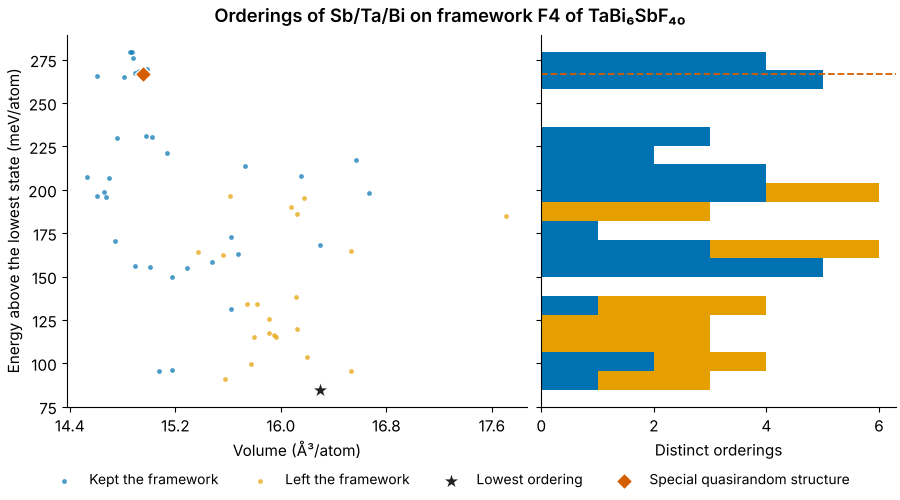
The 56 distinct orderings of Sb/Ta/Bi in the 48-atom cell of framework F4 lie from +84.6 to +279.6 meV/atom once relaxed. The special quasirandom structure lies at +267.0. The mean over all arrangements is +178.5. In 21 the atoms left the framework.
